# Raman spectra of a single crystal: Zn3Ag2As2O9, polymorph S1

The nominal charges in Zn3Ag2As2O9 are Zn +2, Ag +1, As +5 and O -2.

The modes are from r²SCAN+rVV10, and the response to a field from r²SCAN, in our DFT code.

A single crystal shows a mode's Raman tensor entry by entry. With the laser polarised along i and the analyser along j, a line's area goes as the square of the entry ij, summed over a degenerate mode's partners, times (ν₀ − ν)⁴ (n + 1)/ν, as in a powder. The tensors are those calculated for the Raman spectrum, in the Cartesian axes of the relaxed cell, and are printed in its log.

The largest area is that of the mode at 824 cm⁻¹ (A) in the geometry zz, where the squared entry is 22.8865 Å⁴/amu. With that as 100, at 532 nm and 300 K, the areas are:

| cm⁻¹ | Symmetry | xx | yy | zz | yz | xz | xy |
| --- | --- | --- | --- | --- | --- | --- | --- |
| 45.5 | A | 1.2 | 1.6 | 0.1 | 1.7 | 0.0 | 0.0 |
| 57.1 | A | 0.0 | 0.2 | 3.2 | 1.2 | 0.5 | 0.0 |
| 72.3 | A | 1.2 | 1.1 | 0.6 | 0.3 | 0.8 | 0.0 |
| 82.8 | A | 2.1 | 0.8 | 2.3 | 0.2 | 1.0 | 0.3 |
| 92.1 | A | 0.2 | 3.7 | 0.0 | 0.0 | 0.6 | 1.2 |
| 100.9 | A | 0.5 | 1.7 | 0.7 | 0.2 | 0.2 | 0.4 |
| 106.2 | A | 0.1 | 0.0 | 0.3 | 0.0 | 0.0 | 0.2 |
| 124.1 | A | 0.5 | 1.2 | 0.6 | 0.1 | 0.0 | 0.1 |
| 127.4 | A | 0.0 | 0.3 | 1.2 | 0.2 | 0.1 | 0.5 |
| 130.4 | A | 1.4 | 0.2 | 0.5 | 0.0 | 0.0 | 0.4 |
| 144.7 | A | 0.0 | 2.7 | 3.5 | 0.1 | 0.1 | 0.0 |
| 147.4 | A | 3.5 | 3.1 | 0.5 | 0.0 | 0.0 | 0.0 |
| 149.5 | A | 0.0 | 0.2 | 0.6 | 0.0 | 0.3 | 0.1 |
| 158.3 | A | 0.0 | 2.0 | 0.0 | 0.3 | 0.1 | 0.0 |
| 175.6 | A | 0.2 | 2.0 | 0.2 | 0.1 | 1.0 | 0.9 |
| 190.7 | A | 3.4 | 0.1 | 0.6 | 0.3 | 0.2 | 0.1 |
| 201.0 | A | 0.1 | 0.0 | 0.0 | 0.2 | 0.3 | 0.0 |
| 216.7 | A | 1.0 | 0.0 | 0.0 | 0.0 | 0.2 | 0.0 |
| 229.9 | A | 0.0 | 0.0 | 3.2 | 0.2 | 0.6 | 0.0 |
| 235.5 | A | 0.4 | 0.2 | 3.5 | 0.0 | 0.5 | 0.3 |
| 243.7 | A | 0.1 | 2.0 | 0.7 | 0.2 | 0.0 | 0.9 |
| 255.9 | A | 1.9 | 0.8 | 5.5 | 1.6 | 0.4 | 0.4 |
| 263.2 | A | 4.2 | 0.7 | 11.4 | 0.5 | 2.8 | 0.8 |
| 291.4 | A | 0.0 | 0.0 | 1.3 | 0.0 | 0.8 | 0.1 |
| 308.9 | A | 0.0 | 1.9 | 0.1 | 0.8 | 0.7 | 0.0 |
| 324.3 | A | 0.0 | 0.0 | 0.0 | 0.1 | 0.1 | 0.1 |
| 363.7 | A | 0.0 | 3.1 | 0.2 | 1.6 | 0.0 | 0.2 |
| 375.0 | A | 0.0 | 0.1 | 0.3 | 0.7 | 0.9 | 1.5 |
| 376.9 | A | 0.0 | 3.4 | 0.0 | 2.9 | 1.3 | 1.2 |
| 396.7 | A | 2.3 | 1.0 | 7.3 | 1.2 | 0.0 | 0.1 |
| 408.3 | A | 0.0 | 1.6 | 5.0 | 0.8 | 7.3 | 0.2 |
| 425.4 | A | 4.6 | 0.1 | 3.4 | 0.1 | 1.0 | 3.1 |
| 465.4 | A | 7.9 | 1.0 | 0.0 | 0.5 | 1.3 | 0.7 |
| 476.5 | A | 0.0 | 4.2 | 7.4 | 0.0 | 0.3 | 0.8 |
| 504.7 | A | 0.1 | 2.9 | 0.0 | 0.4 | 0.4 | 0.1 |
| 541.8 | A | 1.4 | 5.2 | 1.0 | 0.0 | 0.1 | 0.0 |
| 641.6 | A | 0.1 | 0.4 | 0.2 | 0.0 | 0.1 | 0.6 |
| 743.5 | A | 9.5 | 7.0 | 1.7 | 0.3 | 2.0 | 1.4 |
| 749.3 | A | 1.2 | 0.6 | 1.4 | 0.1 | 0.0 | 2.4 |
| 774.2 | A | 25.8 | 6.1 | 16.1 | 0.1 | 0.0 | 2.4 |
| 793.5 | A | 0.0 | 8.6 | 0.7 | 5.3 | 0.2 | 0.6 |
| 806.8 | A | 74.0 | 48.0 | 49.7 | 0.3 | 0.0 | 0.2 |
| 811.4 | A | 3.5 | 14.1 | 0.0 | 0.0 | 0.2 | 1.2 |
| 824.3 | A | 22.4 | 55.6 | 100.0 | 0.1 | 0.2 | 0.1 |
| 871.6 | A | 10.2 | 8.5 | 68.3 | 0.2 | 0.2 | 0.1 |

The polar modes' values are for transverse waves, and a geometry that makes a longitudinal or an oblique wave would shift them.

The Raman tensors are static ones, which hold for a laser well below the crystal's electronic transitions. On its k-mesh, r²SCAN+rVV10 gives a gap of 1.32 eV and a smallest direct gap of 1.42 eV. The r²SCAN run for the field gives a gap of 1.38 eV on its own mesh. HSE06 gives 2.62 eV, on the mesh of its run in a field. The laser's 2.33 eV lies within the range of these gaps, so the light may be absorbed, and the scattering may be resonant or nearly so.

These gaps are only a guide to where absorption starts, since semilocal functionals tend to make gaps too small, a k-mesh can miss the band edges, and excitons are left out. The modes' frequencies and symmetries don't depend on the laser, but the strengths are those of scattering far from resonance, and a spectrum measured with this laser may have different ones.

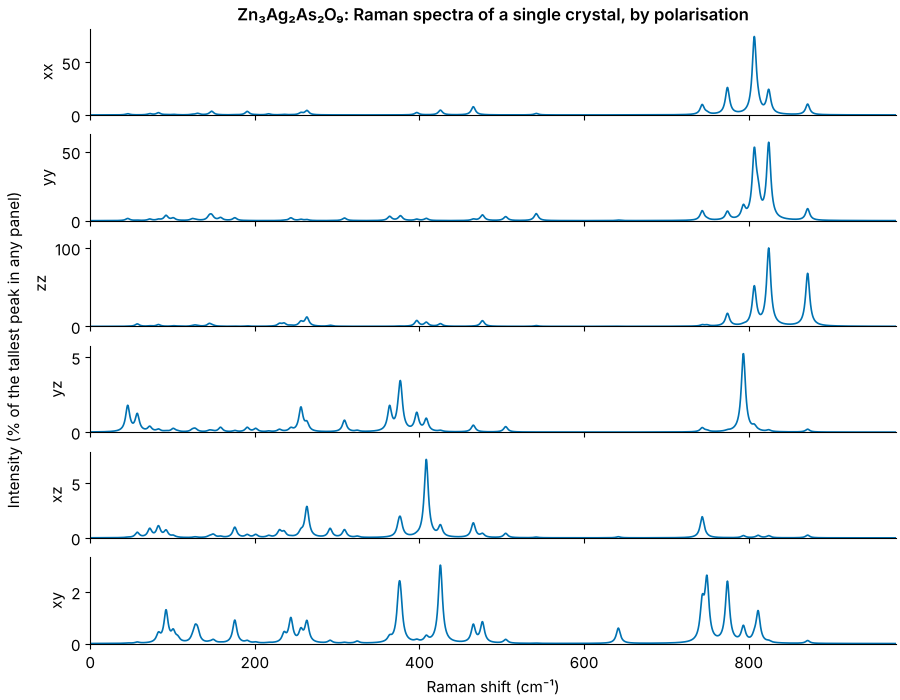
The Raman spectra of a single crystal of polymorph S1 of Zn3Ag2As2O9 at 532 nm and 300 K, with resonance left out. Each panel's two letters are the Cartesian axes along which the incoming and the scattered light are polarised, and each has its own scale. Lines are drawn 6 cm⁻¹ wide.
